# Bound pairs of defects: KTlV6Ag2Au2O18, polymorph F1

The nominal charges in KTlV6Ag2Au2O18 are K +1, Tl +1, V +5, Ag +1, Au +1 and O -2.

Defects of opposite charge attract, and two antisites that undo each other can sit side by side. So the cheapest neutral exchanges or pairs of vacancies were put in one cell and relaxed, the first on its chosen site and the second on the nearest site of its kind. A vacancy near its own interstitial wasn't tried. Such a pair may heal, but where it doesn't it can be much cheaper than the two apart. Such a cell is neutral, but its dipole still meets its images. That is taken away as for two point charges, of the size that the two have when apart, in the static permittivity, and half of it joins the error bar, taken at their nominal charges if those are larger.

The supercell of 120 atoms, the settings of VASP's r²SCAN+rVV10, the formation energy and the crystal's chemical potentials are those of the native point defects. There the perfect cell's energy was −1785.1356 eV, and HSE06's band edges gave E_v = 1.759 eV and a gap of 2.39 eV.

## The Ag-on-Au antisite with the Au-on-Ag antisite

The two sites are 2.81 Å apart in the perfect crystal. VASP printed this energy after each step of the relaxation, in eV, and then these last iterations.

```
   1 F= -.17844854E+04 E0= -.17844854E+04  d E =-.784670E-20
   1 F= -.17844462E+04 E0= -.17844462E+04  d E =-.178445E+04
   2 F= -.17847930E+04 E0= -.17847930E+04  d E =-.178479E+04
   3 F= -.17850393E+04 E0= -.17850393E+04  d E =-.178504E+04
   4 F= -.17850571E+04 E0= -.17850571E+04  d E =-.178506E+04
   5 F= -.17850936E+04 E0= -.17850936E+04  d E =-.178509E+04
   6 F= -.17850974E+04 E0= -.17850974E+04  d E =-.178510E+04
   7 F= -.17851087E+04 E0= -.17851087E+04  d E =-.178511E+04
   8 F= -.17851090E+04 E0= -.17851090E+04  d E =-.178511E+04
   9 F= -.17851127E+04 E0= -.17851127E+04  d E =-.178511E+04
  10 F= -.17851123E+04 E0= -.17851123E+04  d E =-.178511E+04
  11 F= -.17851135E+04 E0= -.17851135E+04  d E =-.178511E+04
   1 F= -.17851131E+04 E0= -.17851131E+04  d E =-.457926E-37

       N       E                     dE             d eps       ncg     rms          rms(c)
...
DAV:   4    -0.178511746949E+04    0.11113E-01   -0.11984E-01  1344   0.974E-01    0.664E-01
DAV:   5    -0.178511579853E+04    0.16710E-02   -0.77702E-02  1352   0.625E-01    0.538E-01
DAV:   6    -0.178511334418E+04    0.24543E-02   -0.20385E-02  1368   0.324E-01    0.198E-01
DAV:   7    -0.178511336832E+04   -0.24141E-04   -0.76136E-03  1336   0.174E-01    0.186E-01
DAV:   8    -0.178511321676E+04    0.15156E-03   -0.28257E-03  1192   0.130E-01    0.123E-01
DAV:   9    -0.178511309710E+04    0.11966E-03   -0.75354E-04   616   0.758E-02
   1 F= -.17851131E+04 E0= -.17851131E+04  d E =-.457926E-37

  free  energy   TOTEN  =     -1785.11309710 eV
  energy  without entropy=    -1785.11309710  energy(sigma->0) =    -1785.11309710
```

With the other k-point the same atoms gave this.

```
   1 F= -.17851071E+04 E0= -.17851071E+04  d E =-.454771E-40
```

Among the native defects, the two relaxed states gave these values.

| State | E_defect − E_perfect (eV) | Far atoms' constant (V) | E_corr (eV) | E_f against the pure elements, at E_F = 0 (eV) |
|---|---|---|---|---|
| Ag-on-Au antisite at 0 | 28.434 | 0.000 | 0.000 | −0.91 |
| Au-on-Ag antisite at 0 | −28.338 | 0.000 | 0.000 | 1.01 |

The pair's cell lies −1785.1131 − (−1785.1356) = 0.023 eV from the perfect one, and its largest force ended at 0.038 eV/Å. The relaxation and the second sampling of k took 30 min of wall time on 16 CPU cores. Far apart the two are cheapest at charges 0 and 0, where they cost (28.434) + (0.000) + (−28.338) + (0.000) = 0.095 eV, counting each one's difference and its correction. Their binding energy is 0.095 − (0.023) = 0.07 ± 0.01 eV, where a positive value means that they attract. The error bar covers the k-points, the corrections and the three relaxations, and leaves out strain between images and the functional. An exchange adds and removes nothing, so the pair costs 0.02 eV under any conditions.

## The K-on-Tl antisite with the Tl-on-K antisite

The two sites are 4.02 Å apart in the perfect crystal. VASP printed this energy after each step of the relaxation, in eV, and then these last iterations.

```
   1 F= -.17845619E+04 E0= -.17845619E+04  d E =-.377018E-42
   1 F= -.17846955E+04 E0= -.17846955E+04  d E =-.178470E+04
   2 F= -.17847888E+04 E0= -.17847888E+04  d E =-.178479E+04
   3 F= -.17848056E+04 E0= -.17848056E+04  d E =-.178481E+04
   4 F= -.17848276E+04 E0= -.17848276E+04  d E =-.178483E+04
   5 F= -.17848287E+04 E0= -.17848287E+04  d E =-.178483E+04
   6 F= -.17848339E+04 E0= -.17848339E+04  d E =-.178483E+04
   7 F= -.17848332E+04 E0= -.17848332E+04  d E =-.178483E+04
   8 F= -.17848354E+04 E0= -.17848354E+04  d E =-.178484E+04
   9 F= -.17848350E+04 E0= -.17848350E+04  d E =-.178483E+04
  10 F= -.17848356E+04 E0= -.17848356E+04  d E =-.178484E+04
  11 F= -.17848351E+04 E0= -.17848351E+04  d E =-.178484E+04
  12 F= -.17848359E+04 E0= -.17848359E+04  d E =-.178484E+04
   1 F= -.17848351E+04 E0= -.17848351E+04  d E =-.497976E-23

       N       E                     dE             d eps       ncg     rms          rms(c)
...
DAV:   3    -0.178484473119E+04    0.35218E-01   -0.15996E-01  1408   0.107E+00    0.812E-01
DAV:   4    -0.178483801277E+04    0.67184E-02   -0.82124E-02  1336   0.729E-01    0.559E-01
DAV:   5    -0.178483629505E+04    0.17177E-02   -0.45364E-02  1352   0.494E-01    0.372E-01
DAV:   6    -0.178483525895E+04    0.10361E-02   -0.15015E-02  1344   0.264E-01    0.165E-01
DAV:   7    -0.178483516448E+04    0.94472E-04   -0.39291E-03  1232   0.135E-01    0.123E-01
DAV:   8    -0.178483513449E+04    0.29987E-04   -0.14441E-03   888   0.887E-02
   1 F= -.17848351E+04 E0= -.17848351E+04  d E =-.497976E-23

  free  energy   TOTEN  =     -1784.83513449 eV
  energy  without entropy=    -1784.83513449  energy(sigma->0) =    -1784.83513449
```

With the other k-point the same atoms gave this.

```
   1 F= -.17848312E+04 E0= -.17848312E+04  d E =-.139159E-31
```

Among the native defects, the two relaxed states gave these values.

| State | E_defect − E_perfect (eV) | Far atoms' constant (V) | E_corr (eV) | E_f against the pure elements, at E_F = 0 (eV) |
|---|---|---|---|---|
| K-on-Tl antisite at 0 | 45.121 | 0.000 | 0.000 | −1.98 |
| Tl-on-K antisite at 0 | −44.825 | 0.000 | 0.000 | 2.28 |

The pair's cell lies −1784.8351 − (−1785.1356) = 0.300 eV from the perfect one, and its largest force ended at 0.076 eV/Å. The relaxation and the second sampling of k took 81 min of wall time on 16 CPU cores. Far apart the two are cheapest at charges 0 and 0, where they cost (45.121) + (0.000) + (−44.825) + (0.000) = 0.295 eV, counting each one's difference and its correction. Their binding energy is 0.295 − (0.300) = −0.01 ± 0.01 eV, where a positive value means that they attract. The error bar covers the k-points, the corrections and the three relaxations, and leaves out strain between images and the functional. An exchange adds and removes nothing, so the pair costs 0.30 eV under any conditions.

## The Au-on-K antisite with the K-on-Au antisite

The two sites are 3.79 Å apart in the perfect crystal. VASP printed this energy after each step of the relaxation, in eV, and then these last iterations.

```
   1 F= -.17804004E+04 E0= -.17804004E+04  d E =-.388683E-12
   1 F= -.17825867E+04 E0= -.17825867E+04  d E =-.178259E+04
   2 F= -.17831486E+04 E0= -.17831486E+04  d E =-.178315E+04
   3 F= -.17834808E+04 E0= -.17834808E+04  d E =-.178348E+04
   4 F= -.17836514E+04 E0= -.17836514E+04  d E =-.178365E+04
   5 F= -.17837394E+04 E0= -.17837394E+04  d E =-.178374E+04
   6 F= -.17839039E+04 E0= -.17839039E+04  d E =-.178390E+04
   7 F= -.17840608E+04 E0= -.17840608E+04  d E =-.178406E+04
   8 F= -.17841629E+04 E0= -.17841629E+04  d E =-.178416E+04
   9 F= -.17842724E+04 E0= -.17842724E+04  d E =-.178427E+04
  10 F= -.17838660E+04 E0= -.17838660E+04  d E =-.178387E+04
  11 F= -.17843880E+04 E0= -.17843880E+04  d E =-.178439E+04
  12 F= -.17844872E+04 E0= -.17844872E+04  d E =-.178449E+04
  13 F= -.17845144E+04 E0= -.17845144E+04  d E =-.178451E+04
  14 F= -.17845567E+04 E0= -.17845567E+04  d E =-.178456E+04
  15 F= -.17845646E+04 E0= -.17845646E+04  d E =-.178456E+04
  16 F= -.17845773E+04 E0= -.17845773E+04  d E =-.178458E+04
  17 F= -.17845792E+04 E0= -.17845792E+04  d E =-.178458E+04
  18 F= -.17845838E+04 E0= -.17845838E+04  d E =-.178458E+04
  19 F= -.17845834E+04 E0= -.17845834E+04  d E =-.178458E+04
   1 F= -.17845853E+04 E0= -.17845853E+04  d E =-.347899E-14

       N       E                     dE             d eps       ncg     rms          rms(c)
...
DAV:   4    -0.178458988320E+04    0.18177E-01   -0.16682E-01  1384   0.124E+00    0.662E-01
DAV:   5    -0.178458833715E+04    0.15461E-02   -0.73294E-02  1352   0.610E-01    0.502E-01
DAV:   6    -0.178458655067E+04    0.17865E-02   -0.21497E-02  1336   0.317E-01    0.311E-01
DAV:   7    -0.178458570861E+04    0.84205E-03   -0.10657E-02  1376   0.231E-01    0.172E-01
DAV:   8    -0.178458546151E+04    0.24710E-03   -0.29905E-03  1232   0.131E-01    0.125E-01
DAV:   9    -0.178458531000E+04    0.15151E-03   -0.75518E-04   592   0.867E-02
   1 F= -.17845853E+04 E0= -.17845853E+04  d E =-.347899E-14

  free  energy   TOTEN  =     -1784.58531000 eV
  energy  without entropy=    -1784.58531000  energy(sigma->0) =    -1784.58531000
```

With the other k-point the same atoms gave this.

```
   1 F= -.17845815E+04 E0= -.17845815E+04  d E =-.307340E-12
```

Among the native defects, the two relaxed states gave these values.

| State | E_defect − E_perfect (eV) | Far atoms' constant (V) | E_corr (eV) | E_f against the pure elements, at E_F = 0 (eV) |
|---|---|---|---|---|
| Au-on-K antisite at 0 | −39.747 | 0.000 | 0.000 | 4.93 |
| K-on-Au antisite at 0 | 40.327 | 0.000 | 0.000 | −4.35 |

The pair's cell lies −1784.5853 − (−1785.1356) = 0.550 eV from the perfect one, and its largest force ended at 0.034 eV/Å. The relaxation and the second sampling of k took 72 min of wall time on 16 CPU cores. Far apart the two are cheapest at charges 0 and 0, where they cost (−39.747) + (0.000) + (40.327) + (0.000) = 0.580 eV, counting each one's difference and its correction. Their binding energy is 0.580 − (0.550) = 0.03 ± 0.01 eV, where a positive value means that they attract. The error bar covers the k-points, the corrections and the three relaxations, and leaves out strain between images and the functional. An exchange adds and removes nothing, so the pair costs 0.55 eV under any conditions.

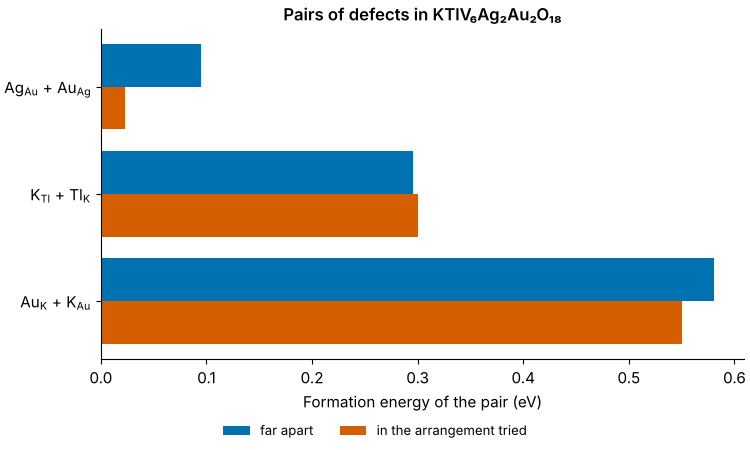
Each neutral pair's formation energy with its two defects far apart, and with the second on the nearest site of its kind to the first one's chosen site, which needn't be the closest pair in the crystal. The difference is their binding energy. A subscript is the site.

One arrangement of each pair was tried: the first defect on its chosen site, and the second on the nearest to that, which needn't be its own best. Another may bind more strongly.
